# Raman spectra of a single crystal: Si4SnPbO12, polymorph F1

The nominal charges in Si4SnPbO12 are Si +4, Sn +4, Pb +4 and O -2.

The state of this polymorph that was run is F1-1.

The modes are from r²SCAN+rVV10, and the response to a field from r²SCAN, in our DFT code.

A single crystal shows a mode's Raman tensor entry by entry. With the laser polarised along i and the analyser along j, a line's area goes as the square of the entry ij, summed over a degenerate mode's partners, times (ν₀ − ν)⁴ (n + 1)/ν, as in a powder. So turning the crystal sorts the lines by symmetry. The tensors are those calculated for the Raman spectrum, in the Cartesian axes of the relaxed cell, and are printed in its log.

The largest area is that of the mode at 806 cm⁻¹ (A1g) in the geometry zz, where the squared entry is 61.6963 Å⁴/amu. With that as 100, at 532 nm and 300 K, the areas are:

| cm⁻¹ | Symmetry | xx | yy | zz | yz | xz | xy |
| --- | --- | --- | --- | --- | --- | --- | --- |
| 185.3 | Eg | 0.5 | 0.5 | 0.0 | 1.7 | 1.7 | 0.5 |
| 262.4 | A1g | 1.0 | 1.0 | 8.7 | 0.0 | 0.0 | 0.0 |
| 364.5 | Eg | 0.1 | 0.1 | 0.0 | 1.6 | 1.6 | 0.1 |
| 462.0 | Eg | 0.4 | 0.4 | 0.0 | 0.7 | 0.7 | 0.4 |
| 467.7 | A1g | 21.6 | 21.6 | 17.4 | 0.0 | 0.0 | 0.0 |
| 516.6 | A1g | 5.0 | 5.0 | 7.0 | 0.0 | 0.0 | 0.0 |
| 556.7 | Eg | 0.1 | 0.1 | 0.0 | 0.2 | 0.2 | 0.1 |
| 584.4 | Eg | 0.5 | 0.5 | 0.0 | 2.5 | 2.5 | 0.5 |
| 609.7 | Eg | 4.9 | 4.9 | 0.0 | 19.7 | 19.7 | 4.9 |
| 667.4 | Eg | 0.1 | 0.1 | 0.0 | 0.1 | 0.1 | 0.1 |
| 805.7 | A1g | 14.4 | 14.4 | 100.0 | 0.0 | 0.0 | 0.0 |
| 808.1 | Eg | 0.5 | 0.5 | 0.0 | 1.8 | 1.8 | 0.5 |
| 925.3 | A1g | 4.5 | 4.5 | 43.8 | 0.0 | 0.0 | 0.0 |

The Raman tensors are static ones, which hold for a laser well below the crystal's electronic transitions. On its k-mesh, r²SCAN+rVV10 gives a gap of 2.31 eV and a smallest direct gap of 2.46 eV. The r²SCAN run for the field gives a gap of 2.33 eV on its own mesh. HSE06 gives 3.43 eV, on the mesh of its run in a field. The laser's 2.33 eV lies within the range of these gaps, so the light may be absorbed, and the scattering may be resonant or nearly so.

These gaps are only a guide to where absorption starts, since semilocal functionals tend to make gaps too small, a k-mesh can miss the band edges, and excitons are left out. The modes' frequencies and symmetries don't depend on the laser, but the strengths are those of scattering far from resonance, and a spectrum measured with this laser may have different ones.

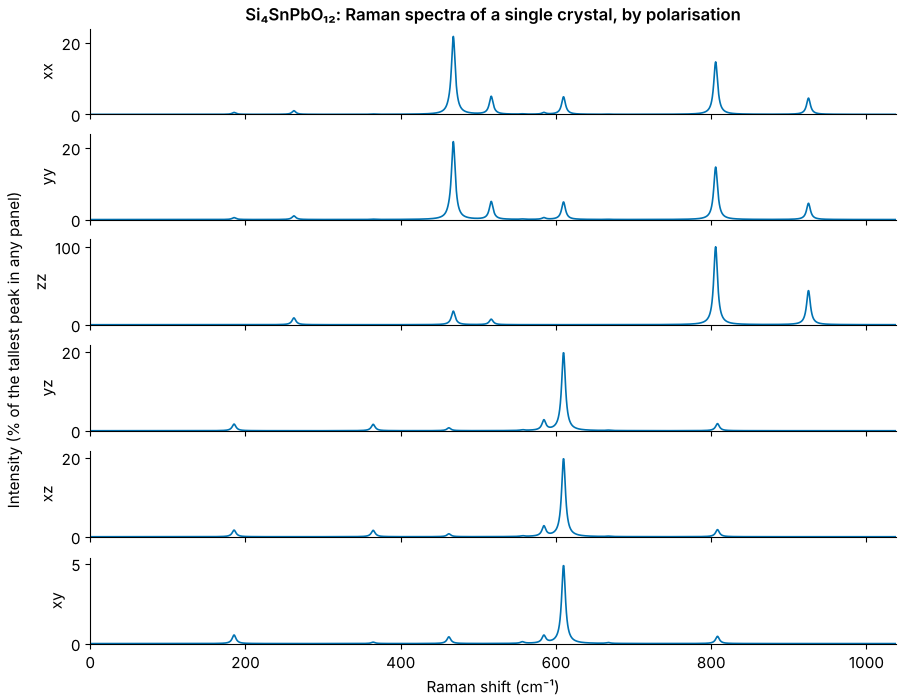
The Raman spectra of a single crystal of polymorph F1 of Si4SnPbO12 at 532 nm and 300 K, with resonance left out. Each panel's two letters are the Cartesian axes along which the incoming and the scattered light are polarised, and each has its own scale. Lines are drawn 6 cm⁻¹ wide.
